# The search for the structures of GdMnSbO5

The nominal charges in GdMnSbO5 are Gd +3, Mn +2, Sb +5 and O -2. A search relaxed 33479 starts, in cells of up to 64 atoms, and found 3098 distinct states, numbered from the lowest. These energies come from a learned interatomic potential, not from DFT, and are for static structures at zero pressure. They are in meV per atom above the lowest state. A structure is given by its space group, its conventional cell in Å and degrees, and one atom of each site, with its Wyckoff position and fractional coordinates. Wave vectors and meshes refer to the primitive cell that was calculated, which isn't always the one printed. An atom's neighbours are those within 1.2 times the distance of its nearest, with each distance scaled by the two atoms' covalent radii, and any within the sum of those radii.

## The course of the search

Of the states, 3 lie within 5 meV/atom of the lowest, 3 within 10, 122 within 25, 982 within 50 and 1872 within 100. After the first search, 3 more lineages each began from starts of their own, and then all were merged. Before the merger the first search ended at +0.4 meV/atom, and the others at +0.4, 0.0 and +0.4. No start reached the lowest state directly: it came from changing or reordering another. Within 50 meV/atom of it, starts reached 975 states, 697 of them only once and 76 twice. By the Chao1 estimate about 3150 more in that range were missed.

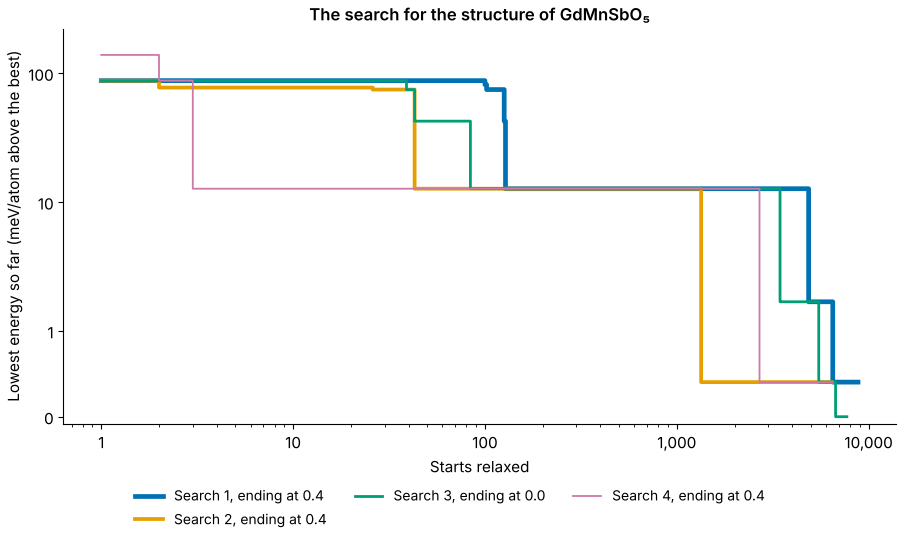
The lowest energy against the number of starts in 4 independent searches, which ended at 0.4, 0.4, 0.0 and 0.4 meV/atom above the lowest state. They were then merged, and 3,960 more starts, not shown, found nothing lower. The energy axis is linear up to 1 meV/atom and logarithmic above.

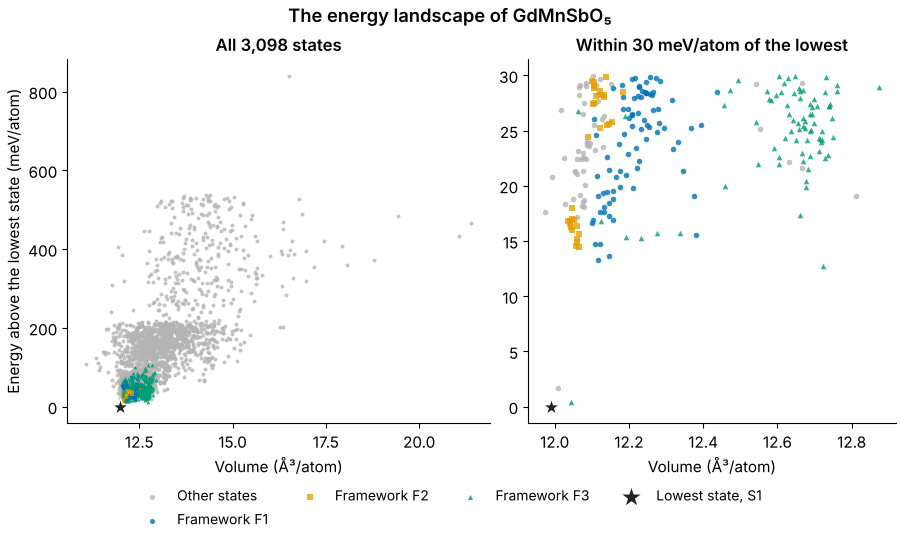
The energy and volume of the 3,098 states that the search relaxed fully, of which 247 lie within 30 meV/atom of the lowest. The lowest, S1, has space group P21/c and 11.99 Å³/atom. Only the lower starts were followed to the end, so high states are under-counted. A framework's colour marks any state that loosely matches its geometry, in a cell of any size.

## The low-lying structures

S1, with 32 atoms in the cell that was calculated:
P21/c; a 5.395, b 5.676, c 13.522, α 90.0, β 112.1, γ 90.0
Gd 4e 0.727 0.764 0.748
Mn 4e 0.424 0.805 0.921
Sb 4e 0.906 0.183 0.407
O 4e 0.129 0.630 0.244
O 4e 0.247 0.331 0.429
O 4e 0.917 0.149 0.557
O 4e 0.578 0.977 0.361
O 4e 0.332 0.549 0.636
Gd has 8 O at 2.27–2.69 Å; Mn has 6 O at 2.10–2.36 Å; Sb has 6 O at 1.94–2.08 Å.
Volume 11.99 Å³/atom. Energy 0.0 meV/atom.
By those neighbours, the Gd polyhedra share corners and edges with one another and form sheets; the Mn polyhedra share edges with one another and form isolated groups; the Sb polyhedra share edges with one another and form isolated groups. All the bonds between cations and anions together form a three-dimensional network.

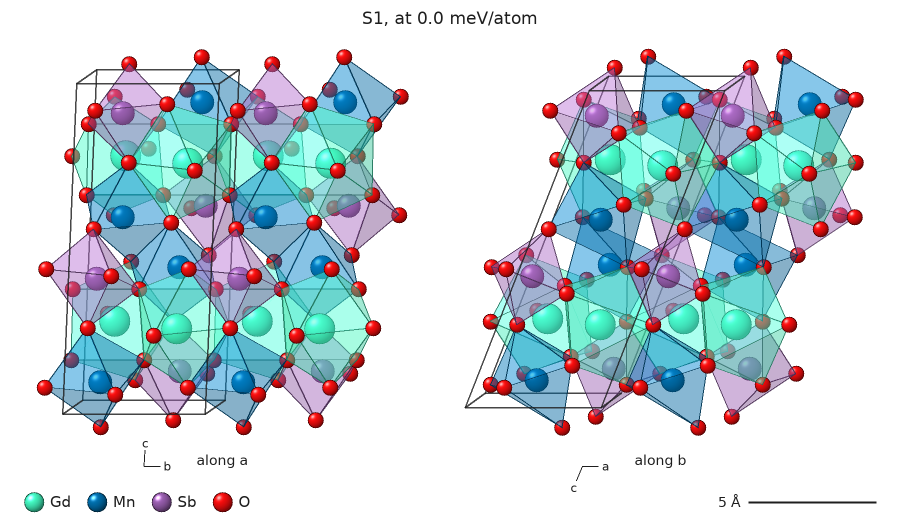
S1, at 0.0 meV/atom, seen along a (left) and along b (right), with its conventional cell outlined. Polyhedra are drawn round Gd, Mn and Sb.

S2, with 32 atoms in the cell that was calculated:
Pna21; a 7.234, b 5.265, c 10.118, α 90.0, β 90.0, γ 90.0
Gd 4a 0.231 0.207 0.187
Mn 4a 0.083 0.252 0.867
Sb 4a 0.932 0.753 0.999
O 4a 0.509 0.077 0.067
O 4a 0.680 0.576 0.001
O 4a 0.610 0.412 0.672
O 4a 0.012 0.384 0.322
O 4a 0.336 0.462 0.892
Gd has 7 O at 2.29–2.50 Å; Mn has 6 O at 2.09–2.31 Å; Sb has 6 O at 1.95–2.04 Å.
Volume 12.04 Å³/atom. Energy +0.4 meV/atom.
By those neighbours, the Gd polyhedra share edges with one another and form chains; the Mn polyhedra share corners with one another and form chains; the Sb polyhedra share corners with one another and form chains. All the bonds between cations and anions together form a three-dimensional network.

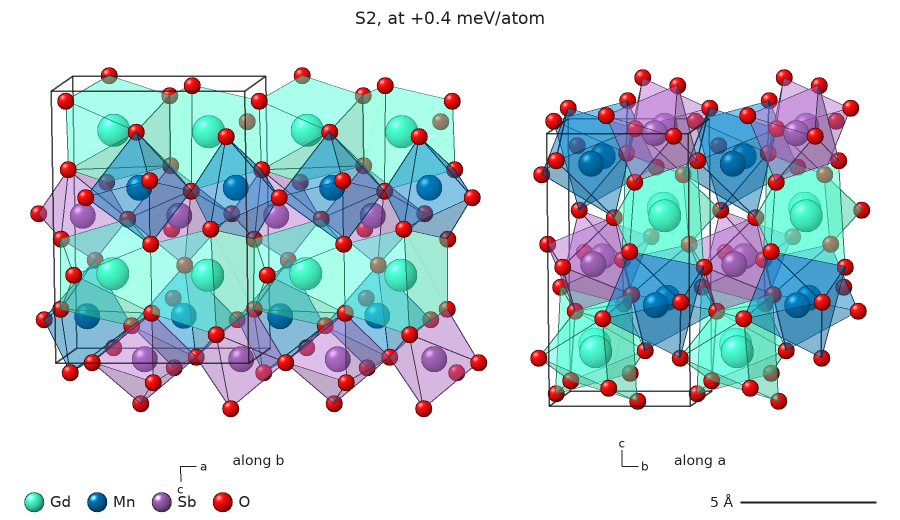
S2, at +0.4 meV/atom, seen along b (left) and along a (right), with its conventional cell outlined. Polyhedra are drawn round Gd, Mn and Sb.

S3, with 32 atoms in the cell that was calculated:
P212121; a 5.193, b 7.271, c 10.178, α 90.0, β 90.0, γ 90.0
Gd 4a 0.455 0.232 0.746
Mn 4a 0.499 0.582 0.071
Sb 4a 0.498 0.072 0.061
O 4a 0.695 0.341 0.436
O 4a 0.883 0.990 0.384
O 4a 0.327 0.512 0.872
O 4a 0.807 0.681 0.550
O 4a 0.355 0.134 0.232
Gd has 7 O at 2.30–2.51 Å; Mn has 6 O at 2.13–2.28 Å; Sb has 6 O at 1.94–2.10 Å.
Volume 12.01 Å³/atom. Energy +1.7 meV/atom.
By those neighbours, the Gd polyhedra share edges with one another and form chains; the Mn polyhedra share corners with one another and form chains; the Sb polyhedra share corners with one another and form chains. All the bonds between cations and anions together form a three-dimensional network.

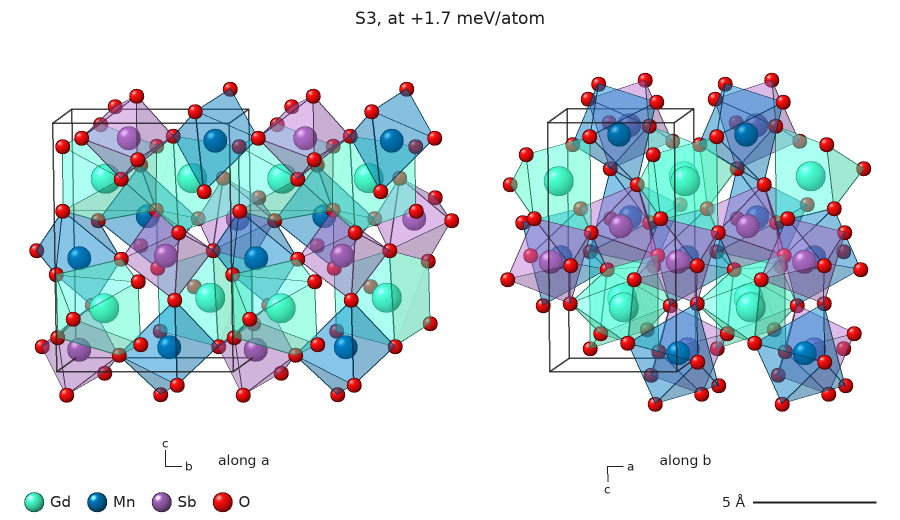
S3, at +1.7 meV/atom, seen along a (left) and along b (right), with its conventional cell outlined. Polyhedra are drawn round Gd, Mn and Sb.

S4, with 16 atoms in the cell that was calculated:
P-1; a 5.336, b 6.121, c 7.326, α 109.6, β 93.9, γ 112.1
Gd 2i 0.836 0.196 0.205
Mn 2i 0.854 0.195 0.724
Sb 1h 0.500 0.500 0.500
Sb 1e 0.500 0.500 0.000
O 2i 0.336 0.482 0.739
O 2i 0.120 0.289 0.998
O 2i 0.804 0.833 0.649
O 2i 0.247 0.654 0.462
O 2i 0.451 0.821 0.108
Gd has 6 O at 2.23–2.62 Å; Mn has 4 O at 2.00–2.15 Å; Sb has 6 O at 1.94–2.02 Å.
Volume 12.72 Å³/atom. Energy +12.7 meV/atom.
By those neighbours, the Gd polyhedra share edges with one another and form isolated groups; no two Mn share an anion; the Sb polyhedra share corners with one another and form chains. All the bonds between cations and anions together form a three-dimensional network.

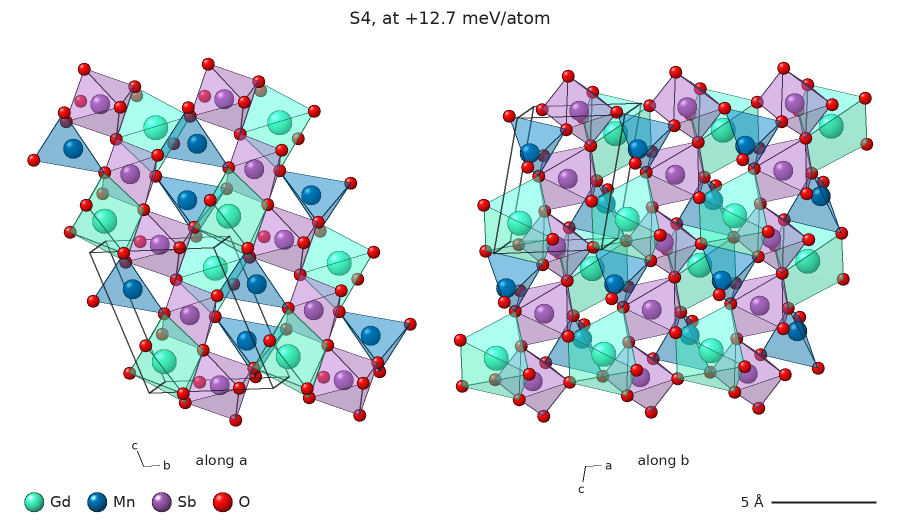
S4, at +12.7 meV/atom, seen along a (left) and along b (right), with its conventional cell outlined. Polyhedra are drawn round Gd, Mn and Sb.

S5, with 32 atoms in the cell that was calculated:
P2/c; a 10.272, b 5.320, c 7.275, α 90.0, β 102.7, γ 90.0
Gd 4g 0.827 0.512 0.770
Mn 4g 0.632 0.007 0.388
Sb 2b 0.500 0.500 0.500
Sb 2a 0.000 0.000 0.500
O 4g 0.590 0.195 0.120
O 4g 0.677 0.630 0.999
O 2e 0.000 0.173 0.250
O 4g 0.936 0.321 0.568
O 4g 0.820 0.863 0.408
O 2f 0.500 0.678 0.250
Gd has 7 O at 2.24–2.66 Å; Mn has 5 O at 2.05–2.30 Å; Sb has 6 O at 1.93–2.05 Å.
Volume 12.12 Å³/atom. Energy +13.3 meV/atom.
By those neighbours, the Gd polyhedra share edges and faces with one another and form chains; the Mn polyhedra share corners with one another and form chains; the Sb polyhedra share corners with one another and form chains. All the bonds between cations and anions together form a three-dimensional network.

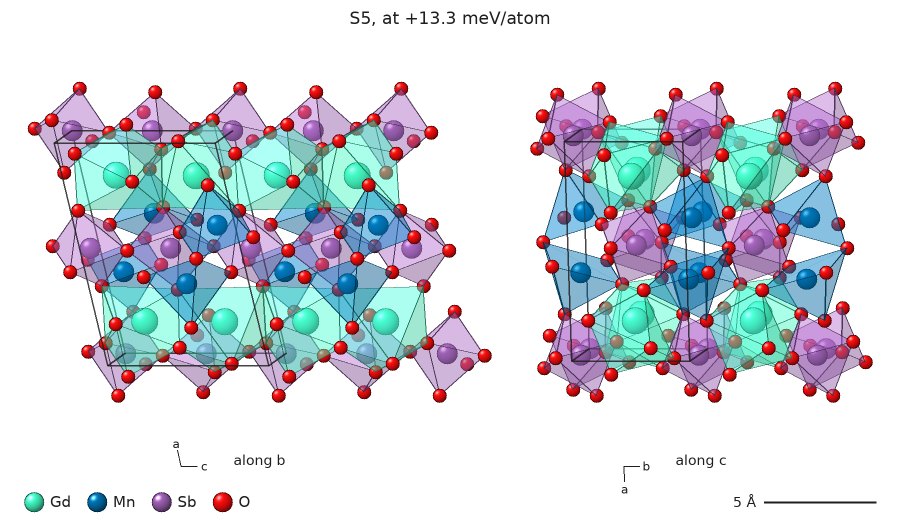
S5, at +13.3 meV/atom, seen along b (left) and along c (right), with its conventional cell outlined. Polyhedra are drawn round Gd, Mn and Sb.

S6, with 64 atoms in the cell that was calculated:
P1; a 5.269, b 7.246, c 20.373, α 91.5, β 90.3, γ 91.2
Gd 0.736 0.414 0.321
Gd 0.796 0.789 0.158
Gd 0.211 0.197 0.415
Gd 0.721 0.280 0.150
Gd 0.790 0.756 0.658
Gd 0.202 0.230 0.907
Gd 0.705 0.250 0.658
Gd 0.286 0.735 0.906
Mn 0.757 0.928 0.321
Mn 0.257 0.090 0.065
Mn 0.250 0.598 0.065
Mn 0.232 0.708 0.423
Mn 0.743 0.914 0.817
Mn 0.242 0.058 0.570
Mn 0.748 0.412 0.817
Mn 0.251 0.567 0.568
Sb 0.268 0.095 0.248
Sb 0.753 0.939 0.999
Sb 0.259 0.601 0.248
Sb 0.746 0.441 0.999
Sb 0.243 0.059 0.751
Sb 0.741 0.904 0.501
Sb 0.249 0.559 0.751
Sb 0.746 0.408 0.506
O 0.931 0.502 0.217
O 0.414 0.966 0.463
O 0.591 0.018 0.212
O 0.072 0.478 0.468
O 0.426 0.353 0.236
O 0.916 0.156 0.508
O 0.092 0.847 0.252
O 0.573 0.651 0.501
O 0.599 0.348 0.422
O 0.397 0.651 0.161
O 0.917 0.885 0.416
O 0.090 0.118 0.163
O 0.619 0.996 0.087
O 0.146 0.539 0.338
O 0.882 0.508 0.087
O 0.458 0.107 0.331
O 0.571 0.688 0.292
O 0.038 0.848 0.052
O 0.992 0.170 0.308
O 0.460 0.347 0.052
O 0.916 0.478 0.718
O 0.424 0.014 0.966
O 0.570 0.981 0.717
O 0.077 0.516 0.966
O 0.419 0.312 0.748
O 0.923 0.191 0.001
O 0.072 0.809 0.751
O 0.576 0.686 0.996
O 0.590 0.385 0.913
O 0.405 0.600 0.665
O 0.913 0.899 0.913
O 0.077 0.087 0.666
O 0.601 0.961 0.589
O 0.115 0.506 0.839
O 0.885 0.472 0.593
O 0.383 0.012 0.839
O 0.537 0.659 0.805
O 0.027 0.813 0.554
O 0.960 0.158 0.804
O 0.454 0.312 0.557
Gd has 6 or 7 O at 2.25–2.65 Å (uncounted ones from 2.72); Mn has 5 or 6 O at 2.05–2.45 Å (uncounted ones from 2.48); Sb has 6 O at 1.92–2.06 Å.
Volume 12.15 Å³/atom. Energy +13.6 meV/atom.
By those neighbours, the Gd polyhedra share corners and edges with one another and form chains and sheets; the Mn polyhedra share corners and edges with one another and form chains; the Sb polyhedra share corners with one another and form chains. All the bonds between cations and anions together form a three-dimensional network.

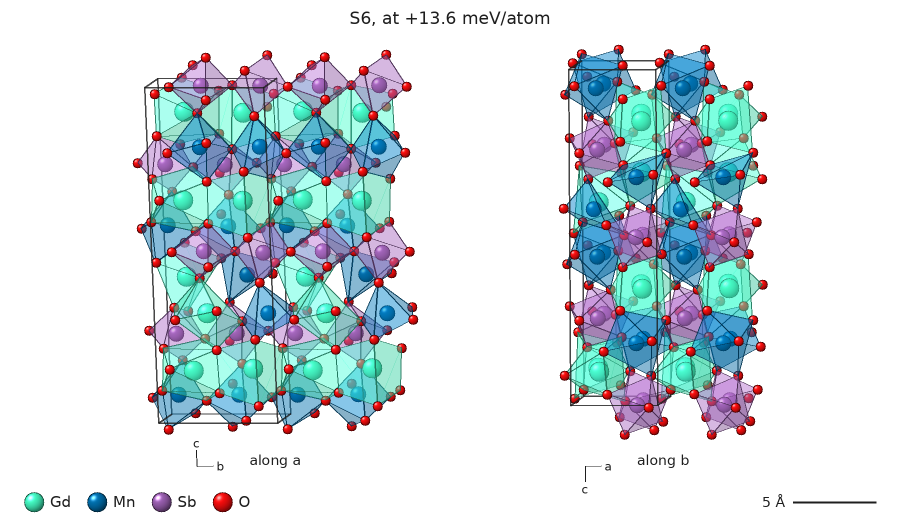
S6, at +13.6 meV/atom, seen along a (left) and along b (right), with its conventional cell outlined. Polyhedra are drawn round Gd, Mn and Sb.

S7, with 64 atoms in the cell that was calculated:
P1; a 5.669, b 10.814, c 12.598, α 88.8, β 89.7, γ 90.0
Gd 0.743 0.238 0.244
Gd 0.770 0.490 0.749
Gd 0.272 0.259 0.752
Gd 0.243 0.012 0.249
Gd 0.692 0.499 0.417
Gd 0.744 0.743 0.242
Gd 0.770 0.987 0.750
Gd 0.273 0.762 0.753
Mn 0.702 0.002 0.418
Mn 0.199 0.252 0.079
Mn 0.810 0.253 0.922
Mn 0.299 0.499 0.588
Mn 0.200 0.744 0.080
Mn 0.225 0.511 0.239
Mn 0.811 0.749 0.922
Mn 0.314 0.998 0.577
Sb 0.322 0.499 0.907
Sb 0.826 0.245 0.596
Sb 0.688 0.002 0.090
Sb 0.187 0.252 0.406
Sb 0.322 0.999 0.908
Sb 0.830 0.754 0.593
Sb 0.677 0.500 0.095
Sb 0.191 0.750 0.402
O 0.879 0.188 0.745
O 0.378 0.057 0.758
O 0.125 0.320 0.261
O 0.612 0.439 0.243
O 0.175 0.159 0.930
O 0.353 0.429 0.053
O 0.853 0.311 0.447
O 0.674 0.088 0.570
O 0.530 0.359 0.858
O 0.958 0.099 0.133
O 0.457 0.155 0.361
O 0.026 0.388 0.641
O 0.983 0.110 0.356
O 0.560 0.347 0.637
O 0.054 0.401 0.863
O 0.480 0.142 0.137
O 0.656 0.070 0.942
O 0.831 0.342 0.071
O 0.155 0.178 0.555
O 0.331 0.406 0.443
O 0.881 0.693 0.743
O 0.374 0.557 0.756
O 0.134 0.813 0.254
O 0.638 0.946 0.241
O 0.173 0.658 0.928
O 0.357 0.930 0.056
O 0.860 0.820 0.443
O 0.674 0.595 0.574
O 0.531 0.858 0.861
O 0.950 0.596 0.135
O 0.471 0.662 0.364
O 0.035 0.891 0.640
O 0.997 0.609 0.351
O 0.557 0.848 0.636
O 0.055 0.901 0.865
O 0.475 0.640 0.141
O 0.652 0.569 0.944
O 0.837 0.842 0.069
O 0.154 0.679 0.552
O 0.337 0.910 0.427
Gd has 6 to 8 O at 2.24–2.69 Å (uncounted ones from 2.74); Mn has 5 or 6 O at 2.06–2.45 Å; Sb has 6 O at 1.91–2.09 Å.
Volume 12.06 Å³/atom. Energy +14.4 meV/atom.
By those neighbours, the Gd polyhedra share corners and edges with one another and form sheets; the Mn polyhedra share corners and edges with one another and form isolated groups; the Sb polyhedra share edges with one another and form isolated groups. All the bonds between cations and anions together form a three-dimensional network.

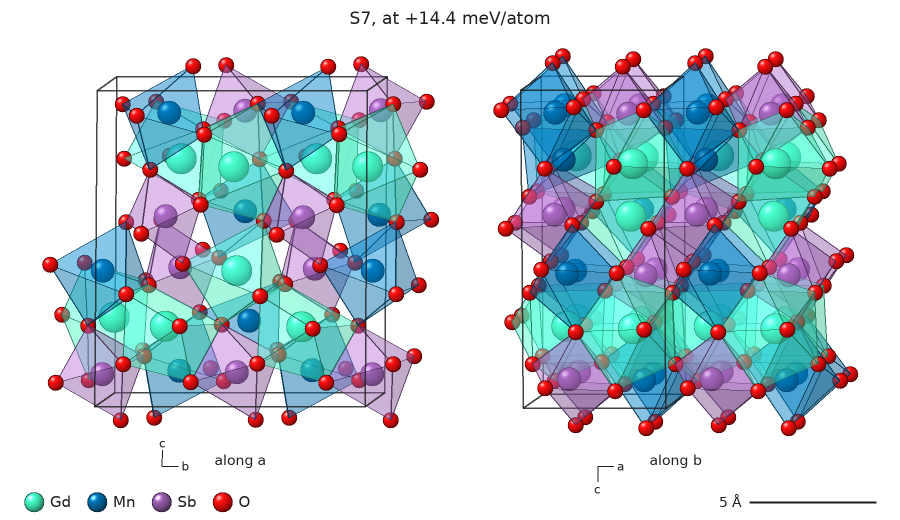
S7, at +14.4 meV/atom, seen along a (left) and along b (right), with its conventional cell outlined. Polyhedra are drawn round Gd, Mn and Sb.

S8, with 64 atoms in the cell that was calculated:
P1; a 7.832, b 7.855, c 13.564, α 105.0, β 105.2, γ 92.8
Gd 0.427 0.768 0.754
Gd 0.441 0.753 0.251
Gd 0.409 0.224 0.246
Gd 0.406 0.242 0.754
Gd 0.787 0.547 0.423
Gd 0.926 0.266 0.755
Gd 0.921 0.733 0.245
Gd 0.903 0.744 0.751
Mn 0.553 0.938 0.578
Mn 0.730 0.610 0.923
Mn 0.617 0.885 0.082
Mn 0.071 0.438 0.591
Mn 0.234 0.114 0.925
Mn 0.944 0.238 0.242
Mn 0.111 0.381 0.083
Mn 0.283 0.062 0.419
Sb 0.127 0.886 0.092
Sb 0.276 0.535 0.404
Sb 0.218 0.609 0.910
Sb 0.063 0.958 0.597
Sb 0.635 0.381 0.098
Sb 0.791 0.046 0.407
Sb 0.717 0.109 0.910
Sb 0.554 0.451 0.596
O 0.809 0.010 0.260
O 0.674 0.367 0.247
O 0.050 0.998 0.746
O 0.174 0.618 0.759
O 0.387 0.289 0.074
O 0.641 0.362 0.947
O 0.302 0.529 0.556
O 0.386 0.778 0.429
O 0.396 0.944 0.138
O 0.232 0.356 0.867
O 0.315 0.940 0.639
O 0.727 0.779 0.357
O 0.620 0.717 0.638
O 0.032 0.575 0.367
O 0.109 0.136 0.134
O 0.949 0.549 0.862
O 0.704 0.127 0.056
O 0.962 0.205 0.931
O 0.044 0.969 0.448
O 0.975 0.713 0.578
O 0.299 0.498 0.257
O 0.176 0.878 0.244
O 0.547 0.497 0.746
O 0.673 0.118 0.758
O 0.883 0.787 0.071
O 0.139 0.862 0.943
O 0.806 0.025 0.555
O 0.887 0.291 0.445
O 0.899 0.442 0.145
O 0.731 0.855 0.865
O 0.809 0.440 0.637
O 0.204 0.273 0.354
O 0.123 0.222 0.646
O 0.535 0.058 0.364
O 0.616 0.635 0.138
O 0.449 0.048 0.862
O 0.204 0.631 0.058
O 0.462 0.705 0.932
O 0.524 0.448 0.444
O 0.459 0.207 0.572
Gd has 6 to 8 O at 2.25–2.69 Å (uncounted ones from 2.74); Mn has 5 or 6 O at 2.04–2.44 Å; Sb has 6 O at 1.91–2.09 Å.
Volume 12.06 Å³/atom. Energy +14.6 meV/atom.
By those neighbours, the Gd polyhedra share corners and edges with one another and form sheets; the Mn polyhedra share corners and edges with one another and form isolated groups; the Sb polyhedra share edges with one another and form isolated groups. All the bonds between cations and anions together form a three-dimensional network.

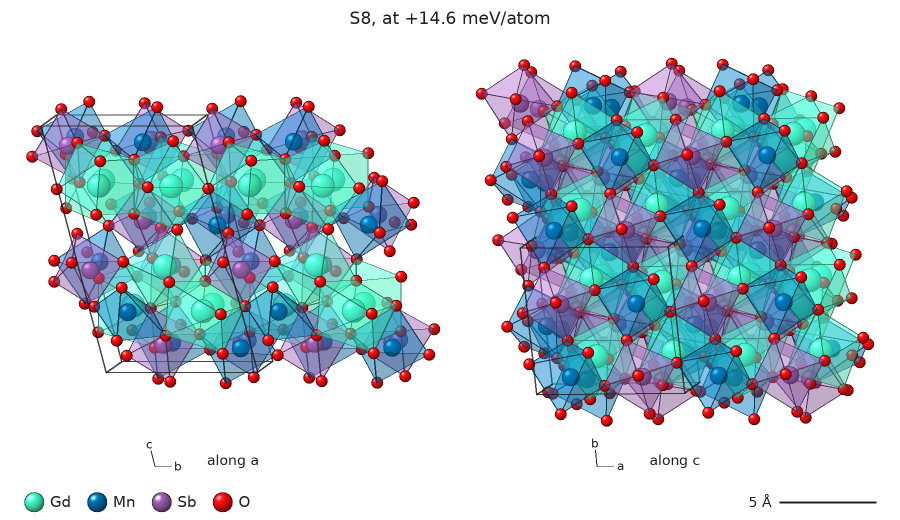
S8, at +14.6 meV/atom, seen along a (left) and along c (right), with its conventional cell outlined. Polyhedra are drawn round Gd, Mn and Sb.

S9, with 64 atoms in the cell that was calculated:
P1; a 7.227, b 10.570, c 11.421, α 62.7, β 89.8, γ 88.7
Gd 0.771 0.749 0.726
Gd 0.235 0.263 0.236
Gd 0.740 0.255 0.218
Gd 0.780 0.238 0.717
Gd 0.224 0.801 0.224
Gd 0.272 0.290 0.721
Gd 0.715 0.738 0.235
Gd 0.389 0.622 0.040
Mn 0.252 0.750 0.728
Mn 0.587 0.111 0.533
Mn 0.422 0.103 0.037
Mn 0.081 0.095 0.548
Mn 0.919 0.102 0.041
Mn 0.571 0.610 0.552
Mn 0.075 0.605 0.543
Mn 0.924 0.608 0.041
Sb 0.419 0.925 0.412
Sb 0.092 0.922 0.900
Sb 0.921 0.919 0.410
Sb 0.588 0.929 0.902
Sb 0.436 0.426 0.413
Sb 0.063 0.414 0.912
Sb 0.936 0.424 0.408
Sb 0.566 0.418 0.910
O 0.669 0.015 0.395
O 0.838 0.996 0.922
O 0.172 0.831 0.416
O 0.348 0.859 0.870
O 0.169 0.009 0.013
O 0.331 0.060 0.472
O 0.664 0.222 0.022
O 0.844 0.229 0.510
O 0.505 0.401 0.085
O 0.978 0.902 0.583
O 0.016 0.259 0.089
O 0.471 0.783 0.592
O 0.484 0.617 0.842
O 0.996 0.117 0.340
O 0.014 0.789 0.836
O 0.519 0.306 0.335
O 0.101 0.098 0.733
O 0.361 0.067 0.230
O 0.666 0.956 0.728
O 0.895 0.918 0.237
O 0.683 0.507 0.419
O 0.815 0.505 0.911
O 0.187 0.349 0.397
O 0.320 0.333 0.907
O 0.156 0.500 0.020
O 0.335 0.512 0.522
O 0.680 0.728 0.007
O 0.823 0.726 0.518
O 0.511 0.893 0.081
O 0.993 0.401 0.585
O 0.102 0.745 0.071
O 0.489 0.264 0.586
O 0.506 0.124 0.843
O 0.004 0.625 0.335
O 0.989 0.285 0.843
O 0.502 0.789 0.350
O 0.101 0.577 0.740
O 0.411 0.601 0.247
O 0.611 0.424 0.738
O 0.885 0.437 0.234
Gd has 6 to 8 O at 2.23–2.69 Å (uncounted ones from 2.67); Mn has 5 or 6 O at 2.05–2.49 Å (uncounted ones from 2.57); Sb has 6 O at 1.94–2.05 Å.
Volume 12.11 Å³/atom. Energy +14.7 meV/atom.
By those neighbours, the Gd polyhedra share corners, edges and faces with one another and form chains; the Mn polyhedra share corners with one another and form chains; the Sb polyhedra share corners with one another and form chains. All the bonds between cations and anions together form a three-dimensional network.

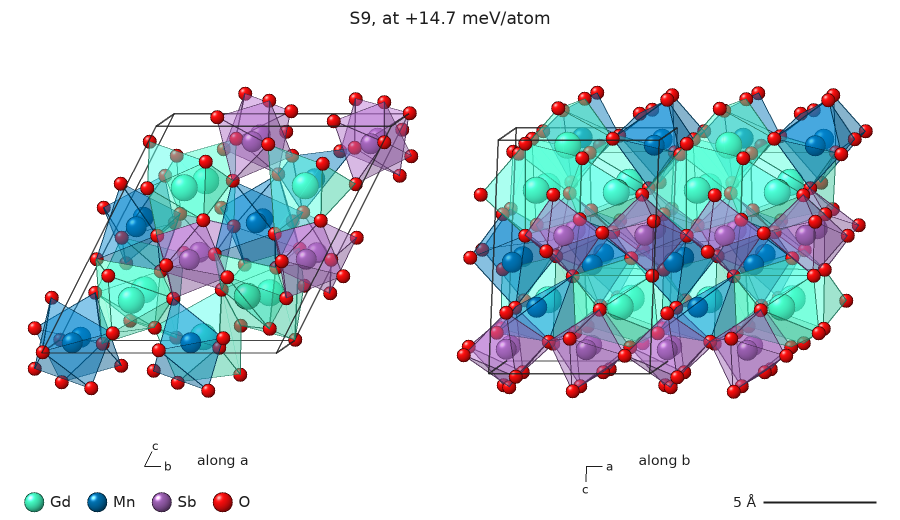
S9, at +14.7 meV/atom, seen along a (left) and along b (right), with its conventional cell outlined. Polyhedra are drawn round Gd, Mn and Sb.

S10, with 64 atoms in the cell that was calculated:
P1; a 5.297, b 10.146, c 14.438, α 89.3, β 88.9, γ 89.8
Gd 0.222 0.766 0.137
Gd 0.296 0.762 0.396
Gd 0.814 0.251 0.361
Gd 0.723 0.557 0.059
Gd 0.199 0.752 0.640
Gd 0.707 0.255 0.615
Gd 0.280 0.748 0.888
Gd 0.763 0.247 0.870
Mn 0.766 0.244 0.129
Mn 0.254 0.078 0.461
Mn 0.270 0.078 0.212
Mn 0.767 0.573 0.294
Mn 0.752 0.574 0.540
Mn 0.216 0.064 0.964
Mn 0.246 0.073 0.714
Mn 0.737 0.567 0.791
Sb 0.761 0.935 0.287
Sb 0.277 0.432 0.212
Sb 0.259 0.443 0.465
Sb 0.721 0.935 0.036
Sb 0.741 0.939 0.787
Sb 0.240 0.437 0.716
Sb 0.236 0.421 0.963
Sb 0.746 0.943 0.538
O 0.843 0.114 0.018
O 0.437 0.857 0.256
O 0.602 0.367 0.252
O 0.119 0.617 0.498
O 0.421 0.271 0.443
O 0.562 0.760 0.039
O 0.091 0.265 0.211
O 0.929 0.765 0.312
O 0.468 0.600 0.200
O 0.910 0.361 0.011
O 0.078 0.875 0.501
O 0.631 0.110 0.255
O 0.106 0.450 0.338
O 0.538 0.557 0.415
O 0.402 0.001 0.088
O 0.897 0.919 0.159
O 0.002 0.551 0.175
O 0.413 0.393 0.084
O 0.583 0.943 0.414
O 0.050 0.039 0.332
O 0.887 0.118 0.506
O 0.414 0.871 0.748
O 0.569 0.370 0.753
O 0.117 0.601 0.995
O 0.360 0.249 0.927
O 0.583 0.770 0.556
O 0.088 0.266 0.690
O 0.900 0.764 0.806
O 0.372 0.613 0.748
O 0.926 0.375 0.500
O 0.043 0.862 0.993
O 0.611 0.116 0.755
O 0.054 0.432 0.840
O 0.533 0.523 0.918
O 0.461 0.051 0.584
O 0.918 0.937 0.663
O 0.958 0.545 0.668
O 0.426 0.440 0.589
O 0.556 0.942 0.910
O 0.019 0.045 0.836
Gd has 6 to 8 O at 2.22–2.73 Å (uncounted ones from 2.80); Mn has 4 or 6 O at 2.05–2.49 Å (uncounted ones from 2.49); Sb has 6 O at 1.94–2.07 Å.
Volume 12.12 Å³/atom. Energy +14.7 meV/atom.
By those neighbours, the Gd polyhedra share corners, edges and faces with one another and form sheets; the Mn polyhedra share corners with one another and form sheets; the Sb polyhedra share corners with one another and form chains. All the bonds between cations and anions together form a three-dimensional network.

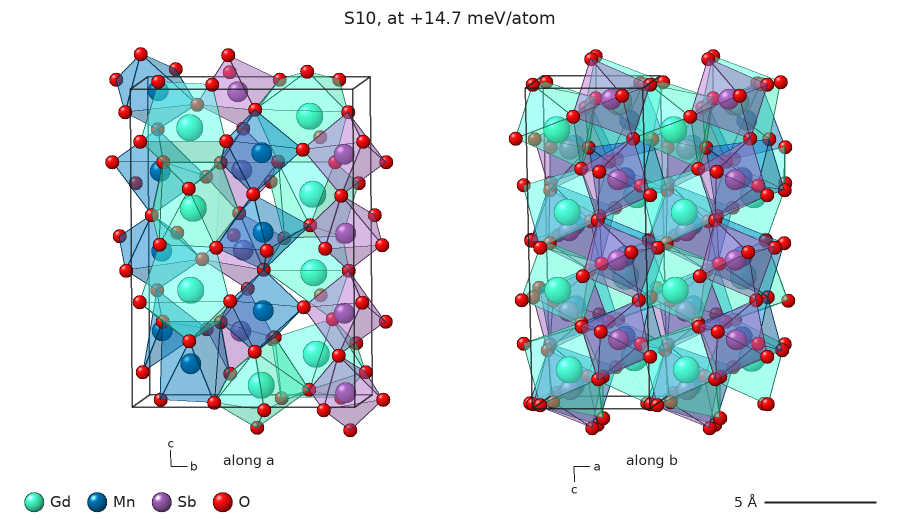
S10, at +14.7 meV/atom, seen along a (left) and along b (right), with its conventional cell outlined. Polyhedra are drawn round Gd, Mn and Sb.

S11, with 64 atoms in the cell that was calculated:
P1; a 5.692, b 10.791, c 13.557, α 68.0, β 89.9, γ 89.8
Gd 0.268 0.366 0.746
Gd 0.735 0.637 0.253
Gd 0.771 0.140 0.743
Gd 0.190 0.715 0.077
Gd 0.265 0.865 0.751
Gd 0.240 0.357 0.255
Gd 0.740 0.132 0.251
Gd 0.768 0.635 0.749
Mn 0.308 0.213 0.575
Mn 0.814 0.286 0.921
Mn 0.245 0.861 0.268
Mn 0.696 0.790 0.417
Mn 0.310 0.711 0.579
Mn 0.791 0.794 0.913
Mn 0.194 0.203 0.084
Mn 0.701 0.288 0.421
Sb 0.674 0.954 0.097
Sb 0.187 0.552 0.404
Sb 0.328 0.055 0.902
Sb 0.822 0.456 0.589
Sb 0.683 0.448 0.094
Sb 0.186 0.042 0.408
Sb 0.320 0.542 0.906
Sb 0.820 0.952 0.593
O 0.129 0.561 0.254
O 0.630 0.437 0.243
O 0.876 0.438 0.740
O 0.374 0.563 0.756
O 0.816 0.624 0.068
O 0.652 0.456 0.943
O 0.152 0.543 0.555
O 0.332 0.379 0.427
O 0.478 0.789 0.143
O 0.056 0.171 0.858
O 0.555 0.337 0.631
O 0.988 0.716 0.356
O 0.028 0.292 0.635
O 0.459 0.663 0.366
O 0.943 0.835 0.138
O 0.534 0.216 0.854
O 0.351 0.531 0.057
O 0.171 0.372 0.929
O 0.855 0.462 0.440
O 0.673 0.626 0.570
O 0.129 0.054 0.260
O 0.611 0.938 0.245
O 0.871 0.936 0.744
O 0.379 0.067 0.753
O 0.830 0.124 0.071
O 0.648 0.958 0.945
O 0.151 0.040 0.557
O 0.342 0.874 0.435
O 0.479 0.284 0.142
O 0.053 0.665 0.869
O 0.554 0.833 0.639
O 0.979 0.207 0.362
O 0.027 0.787 0.642
O 0.453 0.163 0.366
O 0.955 0.333 0.137
O 0.518 0.709 0.862
O 0.355 0.048 0.049
O 0.167 0.888 0.922
O 0.855 0.955 0.445
O 0.674 0.123 0.569
Gd has 6 to 8 O at 2.17–2.72 Å (uncounted ones from 2.79); Mn has 6 or 7 O at 2.06–2.56 Å; Sb has 6 O at 1.92–2.10 Å.
Volume 12.06 Å³/atom. Energy +14.9 meV/atom.
By those neighbours, the Gd polyhedra share corners, edges and faces with one another and form sheets; the Mn polyhedra share corners, edges and faces with one another and form isolated groups and chains; the Sb polyhedra share edges with one another and form isolated groups. All the bonds between cations and anions together form a three-dimensional network.

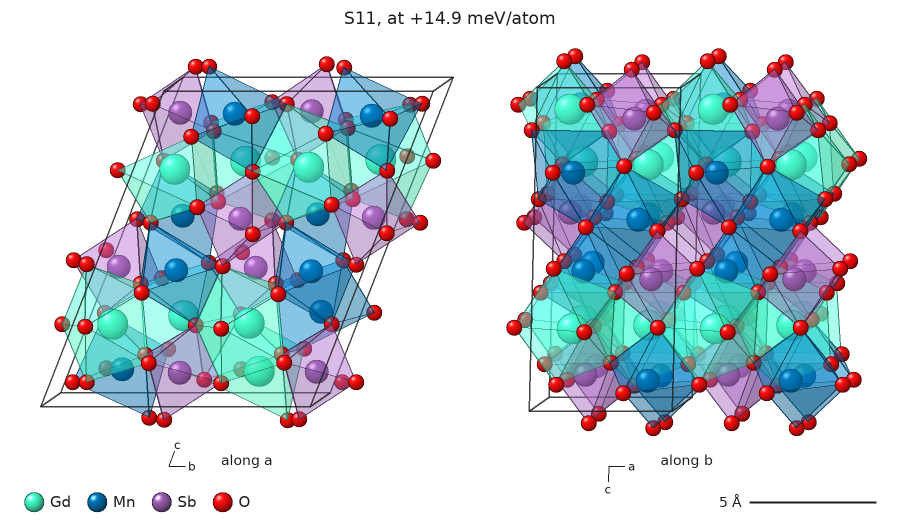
S11, at +14.9 meV/atom, seen along a (left) and along b (right), with its conventional cell outlined. Polyhedra are drawn round Gd, Mn and Sb.

S12, with 64 atoms in the cell that was calculated:
P1; a 7.840, b 7.855, c 12.554, α 91.0, β 91.0, γ 93.0
Gd 0.908 0.096 0.077
Gd 0.641 0.378 0.250
Gd 0.878 0.644 0.746
Gd 0.360 0.620 0.746
Gd 0.149 0.875 0.253
Gd 0.381 0.142 0.747
Gd 0.858 0.120 0.750
Gd 0.620 0.851 0.254
Mn 0.905 0.592 0.418
Mn 0.124 0.366 0.268
Mn 0.106 0.892 0.914
Mn 0.098 0.402 0.580
Mn 0.399 0.098 0.419
Mn 0.404 0.592 0.084
Mn 0.596 0.403 0.920
Mn 0.601 0.903 0.574
Sb 0.096 0.414 0.903
Sb 0.593 0.406 0.591
Sb 0.918 0.585 0.096
Sb 0.406 0.586 0.407
Sb 0.588 0.905 0.906
Sb 0.092 0.908 0.591
Sb 0.408 0.088 0.095
Sb 0.913 0.095 0.405
O 0.624 0.491 0.743
O 0.006 0.379 0.753
O 0.372 0.498 0.258
O 0.004 0.619 0.245
O 0.020 0.177 0.922
O 0.149 0.495 0.050
O 0.007 0.857 0.441
O 0.825 0.494 0.570
O 0.130 0.653 0.854
O 0.684 0.626 0.137
O 0.868 0.323 0.365
O 0.349 0.368 0.638
O 0.652 0.625 0.362
O 0.127 0.678 0.634
O 0.326 0.374 0.860
O 0.874 0.348 0.145
O 0.859 0.500 0.945
O 0.002 0.818 0.068
O 0.997 0.143 0.556
O 0.174 0.508 0.434
O 0.124 0.993 0.742
O 0.509 0.876 0.755
O 0.878 0.999 0.255
O 0.500 0.117 0.243
O 0.504 0.673 0.929
O 0.637 0.984 0.057
O 0.504 0.353 0.444
O 0.326 0.993 0.569
O 0.633 0.150 0.863
O 0.180 0.126 0.139
O 0.375 0.821 0.367
O 0.847 0.871 0.639
O 0.153 0.135 0.357
O 0.629 0.176 0.635
O 0.825 0.874 0.868
O 0.370 0.843 0.142
O 0.355 0.003 0.944
O 0.500 0.318 0.070
O 0.496 0.642 0.557
O 0.680 0.006 0.428
Gd has 6 to 8 O at 2.17–2.72 Å (uncounted ones from 2.77); Mn has 6 or 7 O at 2.03–2.53 Å; Sb has 6 O at 1.91–2.10 Å.
Volume 12.06 Å³/atom. Energy +15.2 meV/atom.
By those neighbours, the Gd polyhedra share corners, edges and faces with one another and form sheets; the Mn polyhedra share corners, edges and faces with one another and form isolated groups; the Sb polyhedra share edges with one another and form isolated groups. All the bonds between cations and anions together form a three-dimensional network.

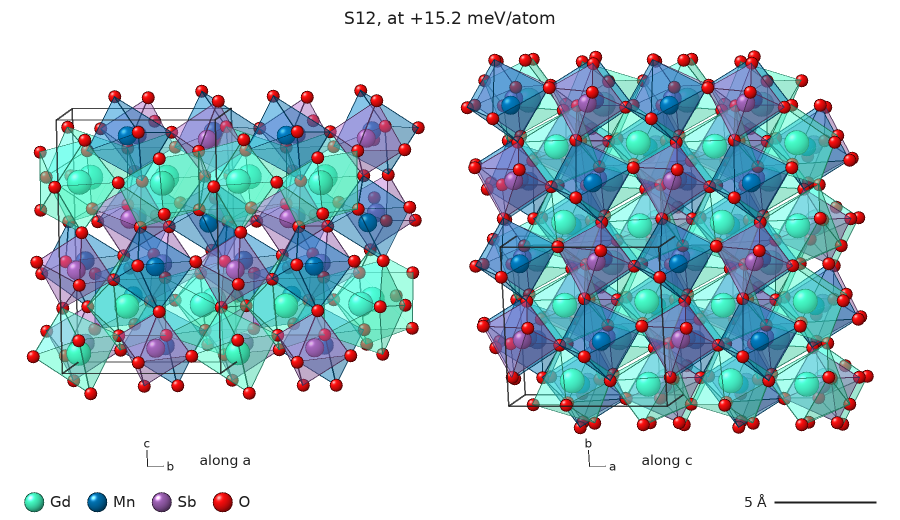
S12, at +15.2 meV/atom, seen along a (left) and along c (right), with its conventional cell outlined. Polyhedra are drawn round Gd, Mn and Sb.

S13, with 64 atoms in the cell that was calculated:
P2/c; a 20.571, b 5.228, c 7.303, α 90.0, β 94.6, γ 90.0
Gd 4g 0.663 0.467 0.964
Gd 4g 0.842 0.535 0.603
Mn 4g 0.574 0.022 0.218
Mn 4g 0.930 0.989 0.316
Sb 2c 0.000 0.500 0.500
Sb 2b 0.500 0.500 0.500
Sb 4g 0.751 0.005 0.280
O 4g 0.562 0.778 0.447
O 4g 0.578 0.312 0.574
O 2e 0.000 0.681 0.250
O 4g 0.754 0.838 0.529
O 4g 0.708 0.695 0.197
O 4g 0.665 0.182 0.276
O 4g 0.838 0.163 0.764
O 4g 0.789 0.678 0.870
O 4g 0.917 0.349 0.422
O 4g 0.947 0.795 0.574
O 2f 0.500 0.677 0.750
Gd has 6 O at 2.22–2.59 Å; Mn has 5 O at 2.04–2.24 Å; Sb has 6 O at 1.92–2.06 Å.
Volume 12.23 Å³/atom. Energy +15.2 meV/atom.
By those neighbours, the Gd polyhedra share corners with one another and form chains; the Mn polyhedra share corners with one another and form chains; the Sb polyhedra share corners with one another and form chains. All the bonds between cations and anions together form a three-dimensional network.

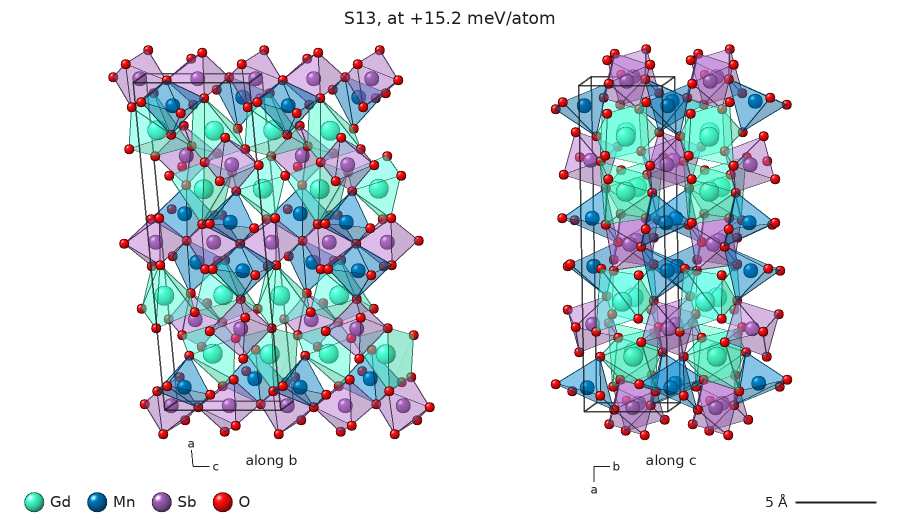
S13, at +15.2 meV/atom, seen along b (left) and along c (right), with its conventional cell outlined. Polyhedra are drawn round Gd, Mn and Sb.

S14, with 64 atoms in the cell that was calculated:
P2/c; a 20.543, b 5.235, c 7.288, α 90.0, β 95.4, γ 90.0
Gd 4g 0.162 0.467 0.446
Gd 4g 0.341 0.533 0.098
Mn 4g 0.073 0.018 0.706
Mn 4g 0.430 0.990 0.815
Sb 2b 0.500 0.500 0.000
Sb 2c 0.000 0.500 0.000
Sb 4g 0.251 0.004 0.769
O 4g 0.059 0.785 0.941
O 4g 0.080 0.327 0.079
O 4g 0.552 0.205 0.927
O 4g 0.253 0.836 0.019
O 4g 0.210 0.691 0.682
O 4g 0.164 0.175 0.767
O 4g 0.338 0.161 0.259
O 4g 0.289 0.679 0.361
O 2f 0.500 0.318 0.250
O 4g 0.416 0.351 0.919
O 2e 0.000 0.679 0.250
Gd has 6 O at 2.23–2.61 Å; Mn has 5 O at 2.04–2.24 Å; Sb has 6 O at 1.92–2.06 Å.
Volume 12.19 Å³/atom. Energy +15.3 meV/atom.
By those neighbours, the Gd polyhedra share corners with one another and form chains; the Mn polyhedra share corners with one another and form chains; the Sb polyhedra share corners with one another and form chains. All the bonds between cations and anions together form a three-dimensional network.

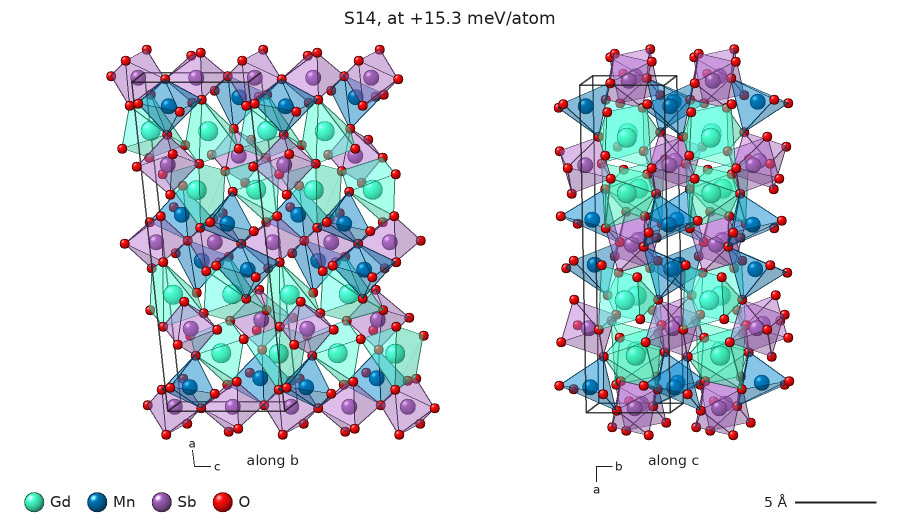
S14, at +15.3 meV/atom, seen along b (left) and along c (right), with its conventional cell outlined. Polyhedra are drawn round Gd, Mn and Sb.

S15, with 64 atoms in the cell that was calculated:
P-1; a 5.283, b 7.284, c 20.615, α 91.6, β 91.2, γ 91.9
Gd 2i 0.009 0.695 0.423
Gd 2i 0.506 0.982 0.329
Gd 2i 0.558 0.373 0.159
Gd 2i 0.481 0.867 0.154
Mn 2i 0.981 0.191 0.422
Mn 2i 0.523 0.500 0.318
Mn 2i 0.000 0.668 0.071
Mn 2i 0.022 0.175 0.069
Sb 1e 0.500 0.500 0.000
Sb 1h 0.500 0.500 0.500
Sb 2i 0.029 0.677 0.248
Sb 2i 0.027 0.179 0.246
Sb 1f 0.500 0.000 0.500
Sb 1d 0.500 0.000 0.000
O 2i 0.641 0.534 0.414
O 2i 0.173 0.411 0.463
O 2i 0.681 0.753 0.001
O 2i 0.758 0.936 0.438
O 2i 0.866 0.425 0.245
O 2i 0.748 0.746 0.300
O 2i 0.222 0.676 0.331
O 2i 0.343 0.257 0.290
O 2i 0.873 0.143 0.330
O 2i 0.278 0.013 0.422
O 2i 0.181 0.214 0.160
O 2i 0.703 0.088 0.209
O 2i 0.189 0.930 0.240
O 2i 0.342 0.599 0.209
O 2i 0.359 0.562 0.083
O 2i 0.798 0.418 0.051
O 2i 0.661 0.069 0.082
O 2i 0.211 0.916 0.053
O 2i 0.843 0.699 0.163
O 2i 0.660 0.253 0.496
Gd has 5 to 7 O at 2.23–2.64 Å (uncounted ones from 2.68); Mn has 5 O at 1.99–2.45 Å; Sb has 6 O at 1.93–2.06 Å.
Volume 12.38 Å³/atom. Energy +15.5 meV/atom.
By those neighbours, the Gd polyhedra share corners with one another and form sheets; the Mn polyhedra share corners with one another and form isolated groups and chains; the Sb polyhedra share corners with one another and form chains. All the bonds between cations and anions together form a three-dimensional network.

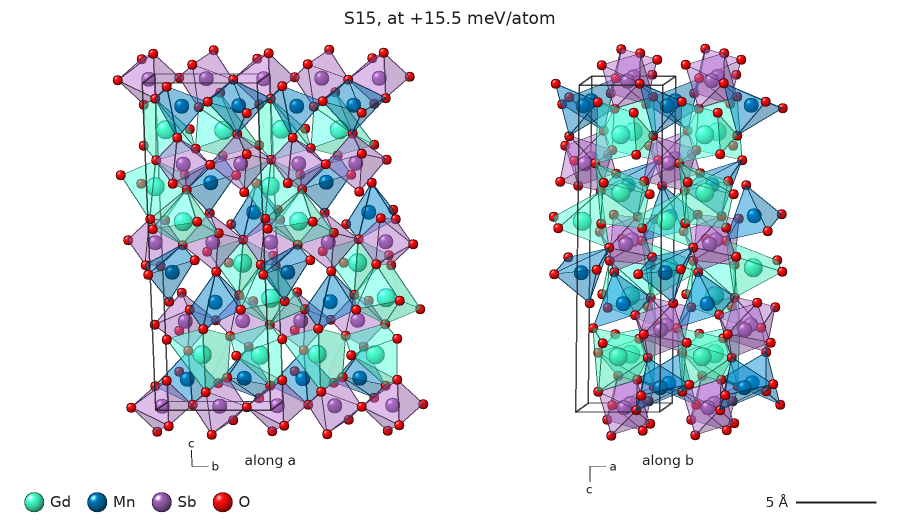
S15, at +15.5 meV/atom, seen along a (left) and along b (right), with its conventional cell outlined. Polyhedra are drawn round Gd, Mn and Sb.

S16, with 64 atoms in the cell that was calculated:
P1; a 5.707, b 10.809, c 13.500, α 68.0, β 89.7, γ 89.8
Gd 0.270 0.640 0.245
Gd 0.232 0.133 0.750
Gd 0.736 0.364 0.752
Gd 0.765 0.870 0.246
Gd 0.688 0.207 0.565
Gd 0.241 0.631 0.753
Gd 0.742 0.854 0.757
Gd 0.763 0.361 0.254
Mn 0.316 0.795 0.415
Mn 0.807 0.709 0.080
Mn 0.192 0.287 0.920
Mn 0.294 0.290 0.406
Mn 0.799 0.210 0.083
Mn 0.243 0.139 0.227
Mn 0.200 0.784 0.925
Mn 0.699 0.713 0.578
Sb 0.680 0.046 0.906
Sb 0.184 0.455 0.590
Sb 0.317 0.957 0.092
Sb 0.826 0.558 0.402
Sb 0.684 0.541 0.912
Sb 0.185 0.943 0.596
Sb 0.315 0.445 0.097
Sb 0.836 0.043 0.404
O 0.129 0.434 0.743
O 0.632 0.561 0.759
O 0.877 0.567 0.253
O 0.371 0.437 0.246
O 0.830 0.372 0.930
O 0.649 0.534 0.061
O 0.149 0.459 0.441
O 0.338 0.622 0.569
O 0.475 0.210 0.857
O 0.053 0.836 0.133
O 0.555 0.674 0.359
O 0.977 0.290 0.637
O 0.032 0.717 0.356
O 0.449 0.333 0.634
O 0.946 0.165 0.860
O 0.525 0.793 0.137
O 0.355 0.452 0.947
O 0.175 0.620 0.072
O 0.855 0.544 0.554
O 0.666 0.394 0.422
O 0.133 0.930 0.747
O 0.630 0.061 0.753
O 0.881 0.066 0.253
O 0.374 0.948 0.239
O 0.830 0.876 0.929
O 0.647 0.044 0.054
O 0.155 0.951 0.448
O 0.312 0.120 0.572
O 0.479 0.705 0.865
O 0.040 0.335 0.135
O 0.580 0.169 0.387
O 0.983 0.778 0.646
O 0.028 0.208 0.360
O 0.457 0.829 0.639
O 0.953 0.659 0.870
O 0.512 0.279 0.149
O 0.351 0.959 0.941
O 0.159 0.125 0.064
O 0.859 0.023 0.561
O 0.679 0.876 0.427
Gd has 6 to 8 O at 2.21–2.69 Å (uncounted ones from 2.66); Mn has 5 or 6 O at 1.98–2.51 Å (uncounted ones from 2.45); Sb has 6 O at 1.92–2.11 Å.
Volume 12.07 Å³/atom. Energy +15.6 meV/atom.
By those neighbours, the Gd polyhedra share corners, edges and faces with one another and form sheets; the Mn polyhedra share corners, edges and faces with one another and form isolated groups and chains; the Sb polyhedra share edges with one another and form isolated groups. All the bonds between cations and anions together form a three-dimensional network.

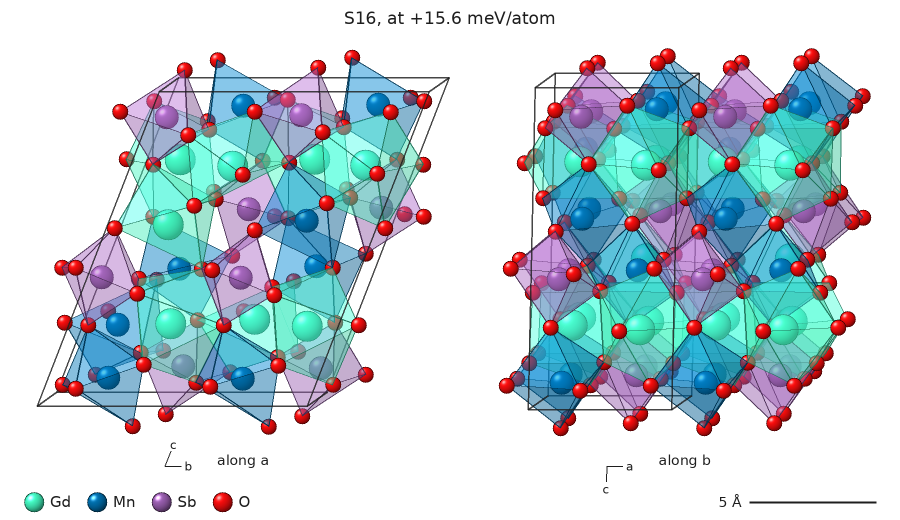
S16, at +15.6 meV/atom, seen along a (left) and along b (right), with its conventional cell outlined. Polyhedra are drawn round Gd, Mn and Sb.

S17, with 32 atoms in the cell that was calculated:
P2/c; a 10.787, b 5.210, c 7.340, α 90.0, β 106.8, γ 90.0
Gd 4g 0.322 0.536 0.217
Mn 4g 0.148 0.978 0.865
Sb 2c 0.000 0.500 0.000
Sb 2d 0.500 0.000 0.000
O 4g 0.122 0.220 0.621
O 4g 0.156 0.685 0.509
O 2e 0.000 0.323 0.250
O 2f 0.500 0.157 0.750
O 4g 0.415 0.312 0.036
O 4g 0.330 0.820 0.905
Gd has 6 O at 2.22–2.46 Å; Mn has 5 O at 2.04–2.23 Å; Sb has 6 O at 1.92–2.05 Å.
Volume 12.34 Å³/atom. Energy +15.7 meV/atom.
By those neighbours, the Gd polyhedra share corners with one another and form chains; the Mn polyhedra share corners with one another and form chains; the Sb polyhedra share corners with one another and form chains. All the bonds between cations and anions together form a three-dimensional network.

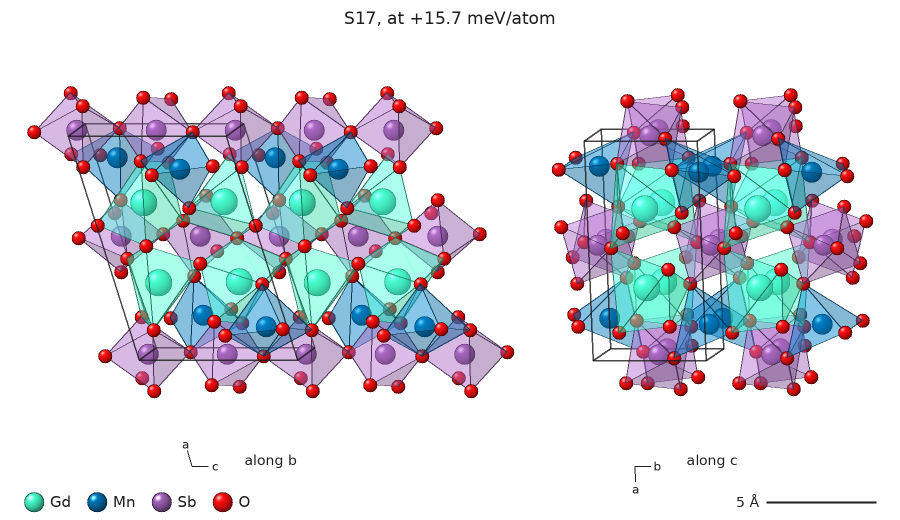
S17, at +15.7 meV/atom, seen along b (left) and along c (right), with its conventional cell outlined. Polyhedra are drawn round Gd, Mn and Sb.

S18, with 32 atoms in the cell that was calculated:
P2/c; a 10.695, b 5.217, c 7.316, α 90.0, β 105.8, γ 90.0
Gd 4g 0.321 0.536 0.725
Mn 4g 0.146 0.981 0.370
Sb 2c 0.000 0.500 0.500
Sb 2d 0.500 0.000 0.500
O 4g 0.118 0.215 0.121
O 4g 0.160 0.674 0.006
O 2e 0.000 0.321 0.750
O 2f 0.500 0.161 0.250
O 4g 0.418 0.313 0.543
O 4g 0.328 0.825 0.407
Gd has 6 O at 2.22–2.47 Å; Mn has 5 O at 2.04–2.22 Å; Sb has 6 O at 1.92–2.05 Å.
Volume 12.28 Å³/atom. Energy +15.7 meV/atom.

S39, with 64 atoms in the cell that was calculated:
P1; a 7.269, b 10.413, c 11.455, α 63.1, β 88.9, γ 89.7
Gd 0.230 0.644 0.247
Gd 0.270 0.160 0.742
Gd 0.735 0.611 0.244
Gd 0.759 0.620 0.745
Gd 0.410 0.810 0.422
Gd 0.214 0.159 0.245
Gd 0.256 0.632 0.758
Gd 0.774 0.093 0.756
Mn 0.078 0.461 0.569
Mn 0.912 0.470 0.065
Mn 0.581 0.290 0.924
Mn 0.716 0.151 0.218
Mn 0.094 0.961 0.576
Mn 0.907 0.970 0.079
Mn 0.580 0.788 0.932
Mn 0.421 0.282 0.424
Sb 0.423 0.476 0.058
Sb 0.570 0.467 0.559
Sb 0.936 0.777 0.442
Sb 0.064 0.282 0.936
Sb 0.422 0.977 0.055
Sb 0.588 0.973 0.564
Sb 0.930 0.281 0.434
Sb 0.066 0.789 0.939
O 0.477 0.597 0.627
O 0.009 0.479 0.368
O 0.980 0.150 0.873
O 0.507 0.778 0.129
O 0.617 0.304 0.729
O 0.351 0.451 0.231
O 0.150 0.423 0.764
O 0.865 0.795 0.274
O 0.007 0.634 0.114
O 0.498 0.506 0.882
O 0.513 0.622 0.384
O 0.986 0.253 0.612
O 0.839 0.391 0.921
O 0.654 0.566 0.067
O 0.339 0.375 0.553
O 0.159 0.675 0.432
O 0.175 0.880 0.047
O 0.312 0.180 0.949
O 0.680 0.375 0.441
O 0.817 0.567 0.554
O 0.491 0.110 0.619
O 0.071 0.954 0.390
O 0.982 0.658 0.871
O 0.497 0.278 0.125
O 0.670 0.837 0.737
O 0.332 0.962 0.218
O 0.116 0.952 0.768
O 0.880 0.290 0.264
O 0.990 0.144 0.115
O 0.486 0.002 0.879
O 0.512 0.086 0.381
O 0.011 0.737 0.620
O 0.833 0.878 0.949
O 0.648 0.071 0.065
O 0.359 0.859 0.597
O 0.164 0.185 0.434
O 0.176 0.391 0.034
O 0.315 0.682 0.949
O 0.701 0.844 0.488
O 0.828 0.077 0.543
Gd has 6 or 7 O at 2.23–2.60 Å; Mn has 5 or 6 O at 2.04–2.39 Å; Sb has 6 O at 1.91–2.15 Å.
Volume 12.08 Å³/atom. Energy +18.1 meV/atom.
By those neighbours, the Gd polyhedra share corners and edges with one another and form chains; the Mn polyhedra share corners and edges with one another and form chains; the Sb polyhedra share corners with one another and form chains. All the bonds between cations and anions together form a three-dimensional network.

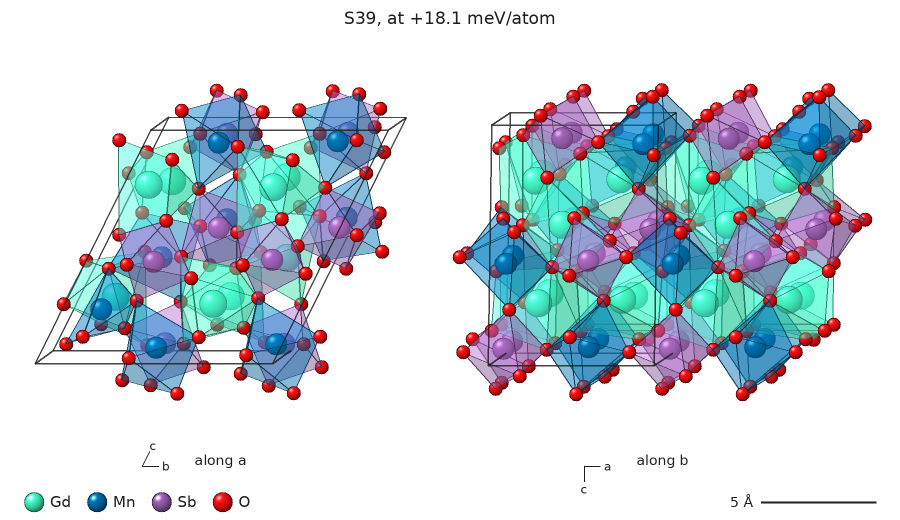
S39, at +18.1 meV/atom, seen along a (left) and along b (right), with its conventional cell outlined. Polyhedra are drawn round Gd, Mn and Sb.

S41, with 64 atoms in the cell that was calculated:
P1; a 7.243, b 10.422, c 11.423, α 63.2, β 90.0, γ 89.5
Gd 0.749 0.126 0.242
Gd 0.726 0.097 0.744
Gd 0.250 0.135 0.247
Gd 0.224 0.635 0.751
Gd 0.600 0.767 0.430
Gd 0.773 0.582 0.251
Gd 0.276 0.660 0.237
Gd 0.220 0.146 0.760
Mn 0.915 0.969 0.567
Mn 0.081 0.463 0.071
Mn 0.415 0.784 0.920
Mn 0.731 0.635 0.744
Mn 0.900 0.463 0.585
Mn 0.072 0.960 0.070
Mn 0.411 0.281 0.934
Mn 0.573 0.289 0.431
Sb 0.570 0.470 0.056
Sb 0.422 0.973 0.559
Sb 0.062 0.780 0.440
Sb 0.924 0.779 0.937
Sb 0.566 0.967 0.056
Sb 0.412 0.458 0.572
Sb 0.065 0.284 0.439
Sb 0.921 0.278 0.939
O 0.510 0.776 0.624
O 0.981 0.158 0.367
O 0.006 0.975 0.874
O 0.476 0.088 0.132
O 0.368 0.962 0.729
O 0.653 0.338 0.234
O 0.850 0.809 0.764
O 0.158 0.910 0.269
O 0.991 0.248 0.117
O 0.508 0.605 0.878
O 0.486 0.997 0.383
O 0.831 0.374 0.448
O 0.155 0.684 0.928
O 0.341 0.363 0.077
O 0.655 0.069 0.556
O 0.845 0.904 0.415
O 0.811 0.064 0.058
O 0.676 0.871 0.948
O 0.010 0.130 0.615
O 0.177 0.881 0.546
O 0.499 0.264 0.628
O 0.922 0.659 0.384
O 0.997 0.475 0.873
O 0.479 0.601 0.121
O 0.314 0.429 0.740
O 0.604 0.795 0.222
O 0.874 0.277 0.772
O 0.313 0.182 0.441
O 0.988 0.746 0.116
O 0.510 0.121 0.882
O 0.493 0.509 0.391
O 0.981 0.647 0.616
O 0.154 0.177 0.948
O 0.332 0.876 0.047
O 0.635 0.544 0.601
O 0.108 0.453 0.270
O 0.816 0.576 0.042
O 0.674 0.339 0.981
O 0.296 0.664 0.464
O 0.168 0.379 0.547
Gd has 6 to 8 O at 2.24–2.72 Å (uncounted ones from 2.73); Mn has 6 O at 2.11–2.53 Å; Sb has 6 O at 1.92–2.18 Å.
Volume 12.03 Å³/atom. Energy +18.3 meV/atom.
By those neighbours, the Gd polyhedra share corners and edges with one another and form chains; the Mn polyhedra share corners and edges with one another and form sheets; the Sb polyhedra share corners with one another and form chains. All the bonds between cations and anions together form a three-dimensional network.

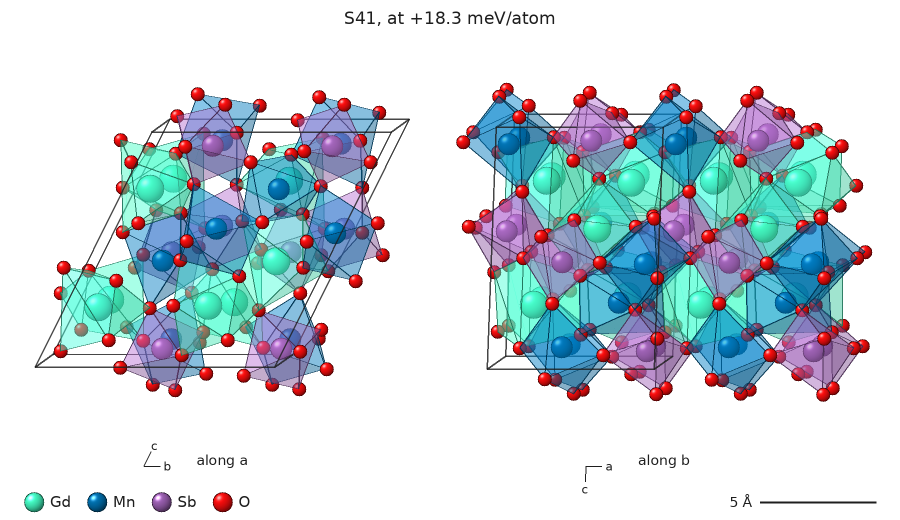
S41, at +18.3 meV/atom, seen along a (left) and along b (right), with its conventional cell outlined. Polyhedra are drawn round Gd, Mn and Sb.

S50, with 64 atoms in the cell that was calculated:
P1; a 5.227, b 10.166, c 14.541, α 91.4, β 90.1, γ 90.5
Gd 0.463 0.261 0.134
Gd 0.528 0.247 0.386
Gd 0.954 0.763 0.108
Gd 0.516 0.603 0.233
Gd 0.451 0.247 0.635
Gd 0.547 0.252 0.884
Gd 0.971 0.747 0.617
Gd 0.051 0.756 0.865
Mn 0.981 0.780 0.366
Mn 0.009 0.439 0.047
Mn 0.988 0.067 0.291
Mn 0.478 0.918 0.451
Mn 0.005 0.425 0.545
Mn 0.001 0.071 0.789
Mn 0.501 0.936 0.958
Mn 0.508 0.568 0.710
Sb 0.999 0.072 0.033
Sb 0.484 0.949 0.209
Sb 0.501 0.556 0.470
Sb 0.016 0.433 0.293
Sb 0.987 0.055 0.533
Sb 0.501 0.936 0.713
Sb 0.508 0.567 0.967
Sb 0.005 0.439 0.789
O 0.340 0.495 0.352
O 0.814 0.438 0.413
O 0.187 0.056 0.157
O 0.697 0.966 0.088
O 0.793 0.862 0.249
O 0.178 0.634 0.006
O 0.692 0.384 0.239
O 0.315 0.121 0.491
O 0.359 0.782 0.161
O 0.608 0.716 0.410
O 0.138 0.257 0.314
O 0.861 0.243 0.066
O 0.787 0.058 0.419
O 0.286 0.932 0.322
O 0.697 0.573 0.086
O 0.214 0.440 0.176
O 0.115 0.894 0.999
O 0.615 0.122 0.246
O 0.401 0.377 0.508
O 0.956 0.621 0.268
O 0.315 0.553 0.843
O 0.811 0.455 0.913
O 0.191 0.039 0.657
O 0.685 0.941 0.588
O 0.827 0.871 0.756
O 0.180 0.617 0.515
O 0.677 0.371 0.745
O 0.330 0.136 0.994
O 0.356 0.763 0.687
O 0.660 0.737 0.940
O 0.146 0.269 0.819
O 0.857 0.225 0.571
O 0.805 0.072 0.918
O 0.309 0.939 0.829
O 0.705 0.573 0.581
O 0.198 0.432 0.674
O 0.099 0.876 0.497
O 0.619 0.114 0.745
O 0.388 0.391 0.998
O 0.887 0.615 0.757
Gd has 6 or 7 O at 2.25–2.71 Å (uncounted ones from 2.76); Mn has 5 or 6 O at 2.09–2.38 Å; Sb has 6 O at 1.90–2.18 Å.
Volume 12.07 Å³/atom. Energy +19.2 meV/atom.
By those neighbours, the Gd polyhedra share corners and edges with one another and form sheets; the Mn polyhedra share corners and edges with one another and form isolated groups and chains; the Sb polyhedra share corners with one another and form chains. All the bonds between cations and anions together form a three-dimensional network.

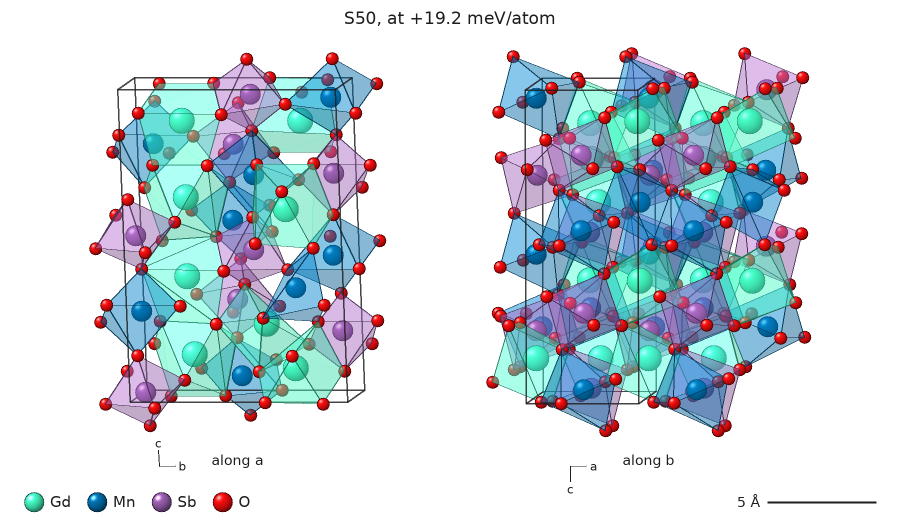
S50, at +19.2 meV/atom, seen along a (left) and along b (right), with its conventional cell outlined. Polyhedra are drawn round Gd, Mn and Sb.

The lowest state's formation energy from the elements is -2.494 eV per atom. It lies at +32.7 meV/atom against the lowest mixture of the competing phases that were tried. At 0 K in this potential, GdMnSbO5 is unstable against decomposition into MnO and Gd3Mn2Sb3O14. In this potential, at 100, 200, 300, 450, 600, 750 and 900 K GdMnSbO5 is unstable, and would split into Gd3Mn2Sb3O14 and MnO.
